# The melt: density, structure, diffusion, conductivity and viscosity: TlPd2Cl5, polymorph S1

The nominal charges in TlPd2Cl5 are Tl +1, Pd +2 and Cl -1.

Classical molecular dynamics of the melt in a learned interatomic potential, with diffusion from mean squared displacements and viscosity from the Green–Kubo relation. A melt has no memory of a polymorph, so this holds for the composition. The box holds 288 atoms for 82 ps, so the melt cannot part into two liquids or lose a gas as a real one might, and diffusion in so small a box is somewhat too slow. The nuclei are classical, and the potential has no explicit electrons.

A box of 288 atoms was melted at 1632 K and drawn out into a cube. Copies were run at 1.05, 1.2 and 1.35 times 1060 K, from which a slab of polymorph S1 showed signs of melting beside its melt in the runs on the crystal. The melting point may lie well below that. Each settled for 12 ps and was measured for 20 ps at zero pressure, and then ran for 50 ps at its mean volume with a weak thermostat. The time step was 3 fs.

A run is left out if it swelled to over 2.5 times the volume of the crystal at rest, as when something boils off, or if its volume drifted steadily by over 6% from the first three tenths of the measured stretch to the last three. So is any run hotter than one that swelled.

| T (K) | Volume over the crystal's | Drift (%) | Kept |
| --- | --- | --- | --- |
| 1110 | 1.38 ± 0.03 | 3.7 | yes |
| 1270 | 1.49 ± 0.05 | -4.5 | yes |
| 1430 | 1.56 ± 0.02 | 0.6 | yes |

At 1110 and 1270 K the volume still changed by over 3%, so the values there are rough.

## Density and heat capacity

The enthalpy is measured from the crystal at rest, whose volume is 23.65 Å³ per atom. Errors are from five blocks, and are doubled, since a melt's blocks are correlated. The density is 1.66054 × 74.309/V, where 74.309 is the mean atomic mass.

| T set (K) | T found (K) | Enthalpy (meV/atom) | V (Å³/atom) | Density (g/cm³) |
| --- | --- | --- | --- | --- |
| 1110 | 1100 | 392.0 ± 5.6 | 32.69 ± 0.82 | 3.775 ± 0.095 |
| 1270 | 1273 | 468.3 ± 7.0 | 35.24 ± 1.12 | 3.502 ± 0.112 |
| 1430 | 1414 | 520.0 ± 4.6 | 36.97 ± 0.56 | 3.338 ± 0.050 |

A melt that is still settling, or boiling, shows a drift. These are successive tenths of each measured stretch, as the enthalpy and V.

| Tenth | 1110 K | 1270 K | 1430 K |
| --- | --- | --- | --- |
| 1 | 400.6, 32.16 | 466.6, 35.00 | 538.3, 36.83 |
| 2 | 378.8, 31.65 | 476.1, 35.17 | 510.3, 37.43 |
| 3 | 382.5, 31.63 | 470.4, 36.15 | 521.8, 36.04 |
| 4 | 381.9, 31.45 | 478.7, 37.08 | 520.9, 36.82 |
| 5 | 387.6, 33.24 | 482.4, 36.97 | 525.2, 36.97 |
| 6 | 403.8, 33.69 | 466.3, 35.86 | 525.5, 37.86 |
| 7 | 398.9, 34.03 | 450.0, 34.58 | 521.4, 36.76 |
| 8 | 391.8, 33.14 | 462.1, 33.87 | 509.0, 35.65 |
| 9 | 394.0, 32.79 | 471.9, 33.83 | 500.9, 37.59 |
| 10 | 400.7, 33.08 | 458.4, 33.84 | 527.2, 37.70 |

A straight line's slope is Σ (T − T̄) y / Σ (T − T̄)², with the temperatures found, and its error is from the points' errors or their scatter, whichever is larger. With y = ln V the expansion is 19.46/49469 = 393 ± 95 × 10⁻⁶/K, and with y the enthalpy the heat capacity is 20226/49469 = 0.4089 meV/K per atom, or 4.74 ± 0.27 k.

## Structure

g(r) is the density of one element's atoms at a distance r from another's, over their mean density. It was gathered in steps of 0.05 Å, and is printed in steps of 0.1 Å from the first that isn't empty.

At 1110 K:

| r (Å) | Cl–Cl | Cl–Pd | Cl–Tl | Pd–Pd | Pd–Tl | Tl–Tl |
| --- | --- | --- | --- | --- | --- | --- |
| 1.95 | 0.06 | 0 | 0 | 0 | 0 | 0 |
| 2.05 | 0.05 | 0.26 | 0 | 0 | 0 | 0 |
| 2.15 | 0 | 3.21 | 0 | 0 | 0 | 0 |
| 2.25 | 0 | 9.23 | 0 | 0 | 0 | 0 |
| 2.35 | 0 | 9.47 | 0 | 0 | 0 | 0 |
| 2.45 | 0 | 4.99 | 0.04 | 0 | 0 | 0 |
| 2.55 | 0 | 1.94 | 0.21 | 0.03 | 0 | 0 |
| 2.65 | 0.03 | 0.73 | 0.57 | 0.06 | 0.05 | 0 |
| 2.75 | 0.12 | 0.32 | 1.09 | 0.23 | 0.10 | 0 |
| 2.85 | 0.35 | 0.22 | 1.67 | 0.40 | 0.11 | 0 |
| 2.95 | 0.87 | 0.21 | 2.07 | 0.74 | 0.31 | 0.04 |
| 3.05 | 1.46 | 0.24 | 2.23 | 1.04 | 0.35 | 0.01 |
| 3.15 | 1.99 | 0.29 | 2.13 | 1.37 | 0.49 | 0.10 |
| 3.25 | 2.19 | 0.37 | 2.04 | 1.66 | 0.61 | 0.18 |
| 3.35 | 2.16 | 0.38 | 1.87 | 1.84 | 0.64 | 0.15 |
| 3.45 | 1.87 | 0.41 | 1.65 | 1.74 | 0.76 | 0.25 |
| 3.55 | 1.54 | 0.45 | 1.50 | 1.67 | 0.98 | 0.27 |
| 3.65 | 1.28 | 0.44 | 1.36 | 1.44 | 1.00 | 0.36 |
| 3.75 | 1.06 | 0.49 | 1.21 | 1.43 | 1.14 | 0.49 |
| 3.85 | 0.94 | 0.48 | 1.14 | 1.41 | 1.21 | 0.50 |
| 3.95 | 0.84 | 0.52 | 1.00 | 1.29 | 1.31 | 0.57 |
| 4.05 | 0.81 | 0.57 | 1.01 | 1.10 | 1.38 | 0.60 |
| 4.15 | 0.77 | 0.60 | 0.93 | 0.90 | 1.50 | 0.77 |
| 4.25 | 0.77 | 0.64 | 0.88 | 0.75 | 1.54 | 0.82 |
| 4.35 | 0.88 | 0.70 | 0.86 | 0.64 | 1.58 | 0.85 |
| 4.45 | 1.15 | 0.73 | 0.82 | 0.51 | 1.52 | 0.97 |
| 4.55 | 1.47 | 0.82 | 0.82 | 0.49 | 1.46 | 0.93 |
| 4.65 | 1.48 | 0.88 | 0.81 | 0.45 | 1.45 | 1.03 |
| 4.75 | 1.26 | 0.95 | 0.81 | 0.51 | 1.42 | 1.04 |
| 4.85 | 1.00 | 1.07 | 0.80 | 0.48 | 1.42 | 1.13 |
| 4.95 | 0.87 | 1.13 | 0.86 | 0.56 | 1.37 | 1.23 |
| 5.05 | 0.79 | 1.22 | 0.85 | 0.58 | 1.32 | 1.13 |
| 5.15 | 0.76 | 1.29 | 0.85 | 0.71 | 1.30 | 1.18 |
| 5.25 | 0.77 | 1.31 | 0.88 | 0.73 | 1.23 | 1.30 |
| 5.35 | 0.78 | 1.27 | 0.91 | 0.79 | 1.19 | 1.28 |
| 5.45 | 0.80 | 1.21 | 0.90 | 0.80 | 1.09 | 1.29 |
| 5.55 | 0.81 | 1.19 | 0.94 | 0.86 | 1.04 | 1.18 |
| 5.65 | 0.85 | 1.14 | 0.97 | 0.89 | 1.05 | 1.28 |
| 5.75 | 0.90 | 1.09 | 1.05 | 0.91 | 0.99 | 1.19 |
| 5.85 | 0.92 | 1.06 | 1.10 | 0.94 | 0.96 | 1.26 |
| 5.95 | 0.95 | 1.04 | 1.07 | 0.96 | 0.89 | 1.21 |

At 1270 K:

| r (Å) | Cl–Cl | Cl–Pd | Cl–Tl | Pd–Pd | Pd–Tl | Tl–Tl |
| --- | --- | --- | --- | --- | --- | --- |
| 1.95 | 0.06 | 0.01 | 0 | 0 | 0 | 0 |
| 2.05 | 0.06 | 0.37 | 0 | 0 | 0 | 0 |
| 2.15 | 0 | 3.68 | 0 | 0 | 0 | 0 |
| 2.25 | 0 | 9.37 | 0 | 0 | 0 | 0 |
| 2.35 | 0 | 9.32 | 0.01 | 0 | 0 | 0 |
| 2.45 | 0 | 5.50 | 0.07 | 0.03 | 0 | 0 |
| 2.55 | 0.01 | 2.38 | 0.33 | 0.10 | 0.01 | 0 |
| 2.65 | 0.04 | 0.96 | 0.76 | 0.18 | 0.02 | 0 |
| 2.75 | 0.16 | 0.47 | 1.27 | 0.36 | 0.11 | 0 |
| 2.85 | 0.43 | 0.29 | 1.79 | 0.62 | 0.20 | 0 |
| 2.95 | 0.89 | 0.25 | 1.98 | 0.84 | 0.23 | 0.02 |
| 3.05 | 1.51 | 0.26 | 2.04 | 1.22 | 0.37 | 0.01 |
| 3.15 | 1.94 | 0.30 | 2.05 | 1.51 | 0.52 | 0.05 |
| 3.25 | 2.19 | 0.33 | 1.92 | 2.01 | 0.55 | 0.11 |
| 3.35 | 2.07 | 0.37 | 1.81 | 2.03 | 0.72 | 0.19 |
| 3.45 | 1.81 | 0.38 | 1.56 | 1.94 | 0.80 | 0.25 |
| 3.55 | 1.58 | 0.38 | 1.47 | 1.68 | 0.87 | 0.29 |
| 3.65 | 1.30 | 0.44 | 1.34 | 1.39 | 0.98 | 0.38 |
| 3.75 | 1.10 | 0.44 | 1.19 | 1.28 | 1.12 | 0.42 |
| 3.85 | 0.93 | 0.46 | 1.08 | 1.19 | 1.12 | 0.54 |
| 3.95 | 0.86 | 0.51 | 1.05 | 1.14 | 1.26 | 0.58 |
| 4.05 | 0.82 | 0.53 | 0.96 | 0.98 | 1.36 | 0.67 |
| 4.15 | 0.79 | 0.59 | 0.93 | 0.88 | 1.35 | 0.65 |
| 4.25 | 0.78 | 0.63 | 0.91 | 0.71 | 1.39 | 0.80 |
| 4.35 | 0.89 | 0.67 | 0.86 | 0.70 | 1.49 | 0.88 |
| 4.45 | 1.17 | 0.73 | 0.89 | 0.56 | 1.51 | 0.87 |
| 4.55 | 1.45 | 0.82 | 0.86 | 0.56 | 1.50 | 0.86 |
| 4.65 | 1.47 | 0.88 | 0.82 | 0.54 | 1.46 | 0.91 |
| 4.75 | 1.27 | 0.95 | 0.85 | 0.57 | 1.43 | 1.03 |
| 4.85 | 1.04 | 1.10 | 0.83 | 0.53 | 1.39 | 1.07 |
| 4.95 | 0.87 | 1.18 | 0.83 | 0.56 | 1.44 | 1.07 |
| 5.05 | 0.79 | 1.26 | 0.89 | 0.60 | 1.37 | 1.13 |
| 5.15 | 0.78 | 1.30 | 0.90 | 0.60 | 1.32 | 1.06 |
| 5.25 | 0.79 | 1.32 | 0.89 | 0.62 | 1.32 | 1.12 |
| 5.35 | 0.79 | 1.32 | 0.93 | 0.73 | 1.25 | 1.10 |
| 5.45 | 0.80 | 1.24 | 0.96 | 0.74 | 1.15 | 1.28 |
| 5.55 | 0.83 | 1.15 | 0.99 | 0.78 | 1.09 | 1.21 |
| 5.65 | 0.84 | 1.08 | 0.99 | 0.84 | 1.07 | 1.31 |
| 5.75 | 0.86 | 1.05 | 1.04 | 0.89 | 1.01 | 1.23 |
| 5.85 | 0.89 | 1.03 | 1.05 | 0.93 | 0.98 | 1.17 |
| 5.95 | 0.94 | 1.00 | 1.10 | 0.95 | 0.98 | 1.21 |

At 1430 K:

| r (Å) | Cl–Cl | Cl–Pd | Cl–Tl | Pd–Pd | Pd–Tl | Tl–Tl |
| --- | --- | --- | --- | --- | --- | --- |
| 1.95 | 0.06 | 0.02 | 0 | 0 | 0 | 0 |
| 2.05 | 0.06 | 0.54 | 0 | 0 | 0 | 0 |
| 2.15 | 0 | 3.87 | 0.02 | 0 | 0 | 0 |
| 2.25 | 0 | 8.86 | 0.13 | 0 | 0 | 0 |
| 2.35 | 0 | 9.08 | 0.24 | 0 | 0 | 0 |
| 2.45 | 0 | 5.58 | 0.35 | 0.07 | 0.01 | 0 |
| 2.55 | 0.02 | 2.81 | 0.55 | 0.16 | 0.04 | 0 |
| 2.65 | 0.07 | 1.29 | 0.98 | 0.30 | 0.09 | 0 |
| 2.75 | 0.20 | 0.65 | 1.40 | 0.54 | 0.17 | 0 |
| 2.85 | 0.48 | 0.43 | 1.84 | 0.71 | 0.22 | 0 |
| 2.95 | 0.98 | 0.36 | 1.98 | 1.06 | 0.31 | 0.01 |
| 3.05 | 1.45 | 0.33 | 2.04 | 1.25 | 0.48 | 0.09 |
| 3.15 | 1.89 | 0.33 | 1.89 | 1.66 | 0.51 | 0.08 |
| 3.25 | 2.08 | 0.33 | 1.81 | 1.84 | 0.60 | 0.15 |
| 3.35 | 2.02 | 0.36 | 1.65 | 2.00 | 0.67 | 0.20 |
| 3.45 | 1.84 | 0.36 | 1.47 | 1.87 | 0.85 | 0.36 |
| 3.55 | 1.55 | 0.39 | 1.32 | 1.67 | 0.92 | 0.30 |
| 3.65 | 1.37 | 0.45 | 1.24 | 1.47 | 1.05 | 0.51 |
| 3.75 | 1.14 | 0.45 | 1.13 | 1.23 | 1.08 | 0.54 |
| 3.85 | 1.02 | 0.50 | 1.08 | 1.17 | 1.15 | 0.70 |
| 3.95 | 0.90 | 0.53 | 1.00 | 1.06 | 1.29 | 0.61 |
| 4.05 | 0.83 | 0.55 | 0.97 | 1.03 | 1.34 | 0.70 |
| 4.15 | 0.81 | 0.59 | 0.90 | 0.95 | 1.39 | 0.78 |
| 4.25 | 0.81 | 0.65 | 0.91 | 0.85 | 1.39 | 0.93 |
| 4.35 | 0.93 | 0.71 | 0.85 | 0.77 | 1.34 | 0.88 |
| 4.45 | 1.17 | 0.75 | 0.83 | 0.64 | 1.32 | 0.96 |
| 4.55 | 1.38 | 0.80 | 0.86 | 0.62 | 1.36 | 0.96 |
| 4.65 | 1.42 | 0.89 | 0.86 | 0.58 | 1.33 | 1.01 |
| 4.75 | 1.26 | 0.99 | 0.84 | 0.56 | 1.34 | 1.11 |
| 4.85 | 1.05 | 1.06 | 0.85 | 0.59 | 1.37 | 1.01 |
| 4.95 | 0.92 | 1.17 | 0.86 | 0.56 | 1.35 | 1.03 |
| 5.05 | 0.83 | 1.24 | 0.90 | 0.61 | 1.29 | 1.04 |
| 5.15 | 0.80 | 1.27 | 0.87 | 0.63 | 1.19 | 1.04 |
| 5.25 | 0.78 | 1.26 | 0.87 | 0.68 | 1.20 | 1.21 |
| 5.35 | 0.80 | 1.22 | 0.92 | 0.73 | 1.25 | 1.20 |
| 5.45 | 0.80 | 1.24 | 0.99 | 0.77 | 1.09 | 1.19 |
| 5.55 | 0.82 | 1.17 | 0.99 | 0.84 | 1.08 | 1.27 |
| 5.65 | 0.86 | 1.12 | 1.04 | 0.82 | 1.04 | 1.19 |
| 5.75 | 0.87 | 1.09 | 1.04 | 0.88 | 1.00 | 1.12 |
| 5.85 | 0.90 | 1.03 | 1.10 | 0.91 | 1.00 | 1.16 |
| 5.95 | 0.93 | 1.01 | 1.06 | 0.95 | 0.94 | 1.13 |

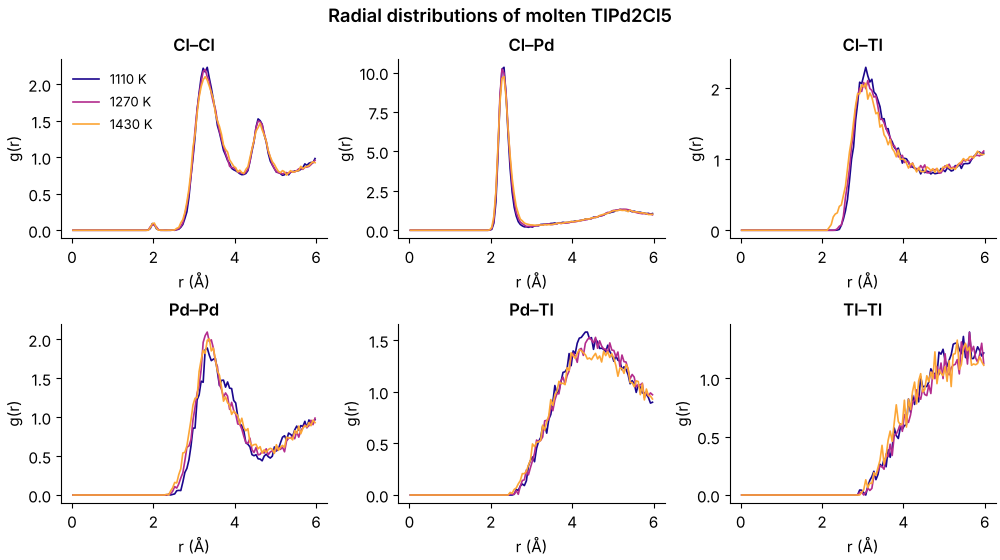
The radial distribution of each pair of elements in molten TlPd2Cl5, at 1110, 1270 and 1430 K.

The number of neighbours is the integral of 4πr²ρ g(r) out to the minimum after the first peak, on the finer steps. A peak under 0.8 doesn't count, and a pair is left out unless g(r), smoothed, then falls to under 1 and under 0.6 of the peak within the range gathered.

| T (K) | Pair | Peak (Å) | Height | Minimum (Å) | Of the second round the first | Of the first round the second |
| --- | --- | --- | --- | --- | --- | --- |
| 1110 | Cl–Cl | 3.33 | 2.2 | 4.20 | 5.28 | 5.28 |
| 1270 | Cl–Cl | 3.28 | 2.2 | 4.20 | 4.94 | 4.94 |
| 1430 | Cl–Cl | 3.28 | 2.1 | 4.20 | 4.76 | 4.76 |
| 1110 | Cl–Pd | 2.33 | 10.3 | 2.95 | 1.61 | 4.03 |
| 1270 | Cl–Pd | 2.27 | 10.2 | 3.00 | 1.61 | 4.03 |
| 1430 | Cl–Pd | 2.33 | 9.7 | 3.15 | 1.63 | 4.08 |
| 1110 | Cl–Tl | 3.08 | 2.3 | 4.80 | 1.78 | 8.88 |
| 1270 | Cl–Tl | 3.12 | 2.1 | 4.90 | 1.74 | 8.69 |
| 1430 | Cl–Tl | 3.08 | 2.1 | 4.45 | 1.29 | 6.44 |
| 1110 | Pd–Pd | 3.33 | 1.9 | 4.65 | 2.69 | 2.69 |
| 1270 | Pd–Pd | 3.33 | 2.1 | 4.65 | 2.58 | 2.58 |
| 1430 | Pd–Pd | 3.38 | 2.0 | 4.80 | 2.72 | 2.72 |

The same integral, out to about a covalent bond's length, shows bonds between elements that were given negative nominal charges, which those charges don't allow for. The crystal's are counted for as many atoms. All runs began from one melt, so any beyond the crystal's may have formed while that was made.

| T (K) | Pair | Within (Å) | Bonds in the box |
| --- | --- | --- | --- |
| crystal at rest | Cl–Cl | 2.30 | 0.0 |
| 1110 | Cl–Cl | 2.30 | 1.0 |
| 1270 | Cl–Cl | 2.30 | 1.0 |
| 1430 | Cl–Cl | 2.30 | 1.0 |

## Diffusion

The mean squared displacement of Cl, in Å²:

| Time (ps) | 1110 K | 1270 K | 1430 K |
| --- | --- | --- | --- |
| 0.1 | 0.33 | 0.40 | 0.47 |
| 0.2 | 0.70 | 0.85 | 1.06 |
| 0.3 | 1.04 | 1.30 | 1.64 |
| 0.4 | 1.35 | 1.72 | 2.22 |
| 0.7 | 2.12 | 2.83 | 3.81 |
| 1.2 | 3.14 | 4.37 | 6.19 |
| 1.9 | 4.22 | 6.19 | 9.10 |
| 3.1 | 5.61 | 8.74 | 13.42 |
| 5.0 | 7.47 | 12.42 | 19.61 |
| 7.5 | 9.70 | 16.88 | 27.93 |
| 10.0 | 11.46 | 21.01 | 35.84 |
| 12.5 | 13.37 | 25.54 | 43.84 |
| 15.0 | 14.83 | 30.51 | 52.58 |
| 17.5 | 16.40 | 34.56 | 61.26 |
| 20.0 | 18.24 | 38.82 | 70.07 |

The mean squared displacement of Pd, in Å²:

| Time (ps) | 1110 K | 1270 K | 1430 K |
| --- | --- | --- | --- |
| 0.1 | 0.15 | 0.17 | 0.21 |
| 0.2 | 0.35 | 0.42 | 0.53 |
| 0.3 | 0.53 | 0.65 | 0.84 |
| 0.4 | 0.72 | 0.90 | 1.19 |
| 0.7 | 1.22 | 1.61 | 2.22 |
| 1.2 | 1.88 | 2.64 | 3.78 |
| 1.9 | 2.57 | 3.87 | 5.75 |
| 3.1 | 3.45 | 5.64 | 8.77 |
| 5.0 | 4.67 | 8.31 | 13.24 |
| 7.5 | 6.08 | 11.55 | 19.56 |
| 10.0 | 7.25 | 14.67 | 25.73 |
| 12.5 | 8.61 | 18.28 | 32.28 |
| 15.0 | 9.48 | 22.24 | 39.18 |
| 17.5 | 10.50 | 25.84 | 46.44 |
| 20.0 | 11.53 | 29.78 | 54.60 |

The mean squared displacement of Tl, in Å²:

| Time (ps) | 1110 K | 1270 K | 1430 K |
| --- | --- | --- | --- |
| 0.1 | 0.12 | 0.14 | 0.16 |
| 0.2 | 0.44 | 0.51 | 0.60 |
| 0.3 | 0.88 | 1.02 | 1.21 |
| 0.4 | 1.37 | 1.60 | 1.92 |
| 0.7 | 2.78 | 3.38 | 4.28 |
| 1.2 | 4.67 | 5.97 | 8.14 |
| 1.9 | 6.70 | 9.13 | 13.21 |
| 3.1 | 9.53 | 13.99 | 21.34 |
| 5.0 | 13.53 | 21.29 | 33.81 |
| 7.5 | 19.35 | 30.33 | 51.28 |
| 10.0 | 24.46 | 37.86 | 68.25 |
| 12.5 | 29.83 | 47.29 | 85.98 |
| 15.0 | 36.25 | 57.78 | 104.56 |
| 17.5 | 41.40 | 66.77 | 124.25 |
| 20.0 | 47.84 | 75.63 | 140.53 |

D is a sixth of the slope between a tenth and four tenths of the run, with an error from resampling the atoms. The table has it in 10⁻⁵ cm²/s, which is a tenth of an Å²/ps.

| Element | 1110 K | 1270 K | 1430 K |
| --- | --- | --- | --- |
| Cl | 1.17 ± 0.06 | 2.95 ± 0.16 | 5.58 ± 0.28 |
| Pd | 0.75 ± 0.06 | 2.39 ± 0.20 | 4.54 ± 0.34 |
| Tl | 3.77 ± 0.41 | 6.07 ± 0.66 | 11.93 ± 1.51 |

## Ionic conductivity

If the ions moved independently with their nominal charges, σ would be Σ N q² D / (V kT), which is 16.02 S/cm when q is in e, D in Å²/ps, V in Å³ and kT in eV. At 1110 K that is 16.02 × (180 × 1² × 0.1165 + 72 × 2² × 0.0751 + 36 × 1² × 0.3771)/(9414 × 0.0957) = 1.00 S/cm. Ions that are bound in a complex move together and carry less. So the second value uses the growth of the squared total dipole, Σ q r, between 1 and 3 ps, in the place of 6 t Σ N q² D. Its error is from five blocks.

| T (K) | Independent (S/cm) | Dipole's growth over 6 t V (e²/Å ps) | Together (S/cm) |
| --- | --- | --- | --- |
| 1110 | 1.00 ± 0.04 | 1.71e-3 ± 5.30e-4 | 0.29 ± 0.09 |
| 1270 | 2.07 ± 0.10 | 3.12e-3 ± 4.61e-4 | 0.46 ± 0.07 |
| 1430 | 3.35 ± 0.15 | 5.87e-3 ± 7.67e-4 | 0.76 ± 0.10 |

## Viscosity

The viscosity is V/kT times the integral of a shear stress's correlation with itself. Five independent shear stresses were followed, each in two halves of the run, and the error is the standard error of those ten. The table has the integral in mPa s against its upper limit.

| Limit (ps) | 1110 K | 1270 K | 1430 K |
| --- | --- | --- | --- |
| 0.2 | 0.60 ± 0.03 | 0.53 ± 0.04 | 0.50 ± 0.03 |
| 0.4 | 0.82 ± 0.05 | 0.70 ± 0.07 | 0.65 ± 0.03 |
| 0.6 | 0.95 ± 0.09 | 0.79 ± 0.09 | 0.74 ± 0.06 |
| 0.8 | 1.04 ± 0.13 | 0.82 ± 0.12 | 0.77 ± 0.09 |
| 1.0 | 1.10 ± 0.17 | 0.85 ± 0.14 | 0.86 ± 0.11 |
| 1.2 | 1.15 ± 0.21 | 0.88 ± 0.13 | 0.94 ± 0.13 |
| 1.4 | 1.20 ± 0.24 | 0.88 ± 0.15 | 0.99 ± 0.15 |
| 1.6 | 1.24 ± 0.27 | 0.92 ± 0.16 | 1.04 ± 0.16 |
| 1.8 | 1.22 ± 0.30 | 0.97 ± 0.19 | 1.10 ± 0.17 |
| 2.0 | 1.19 ± 0.32 | 0.96 ± 0.21 | 1.18 ± 0.19 |
| 2.2 | 1.19 ± 0.37 | 0.98 ± 0.23 | 1.26 ± 0.20 |
| 2.4 | 1.18 ± 0.38 | 0.97 ± 0.25 | 1.31 ± 0.22 |
| 2.6 | 1.20 ± 0.40 | 0.96 ± 0.27 | 1.27 ± 0.25 |
| 2.8 | 1.17 ± 0.41 | 0.95 ± 0.29 | 1.30 ± 0.27 |
| 3.0 | 1.13 ± 0.42 | 0.94 ± 0.31 | 1.27 ± 0.28 |
| 3.2 | 1.17 ± 0.44 | 0.98 ± 0.34 | 1.29 ± 0.31 |
| 3.4 | 1.17 ± 0.45 | 1.01 ± 0.36 | 1.30 ± 0.33 |
| 3.6 | 1.19 ± 0.47 | 1.03 ± 0.37 | 1.31 ± 0.37 |
| 3.8 | 1.19 ± 0.48 | 1.09 ± 0.38 | 1.34 ± 0.39 |
| 4.0 | 1.21 ± 0.48 | 1.10 ± 0.39 | 1.35 ± 0.41 |

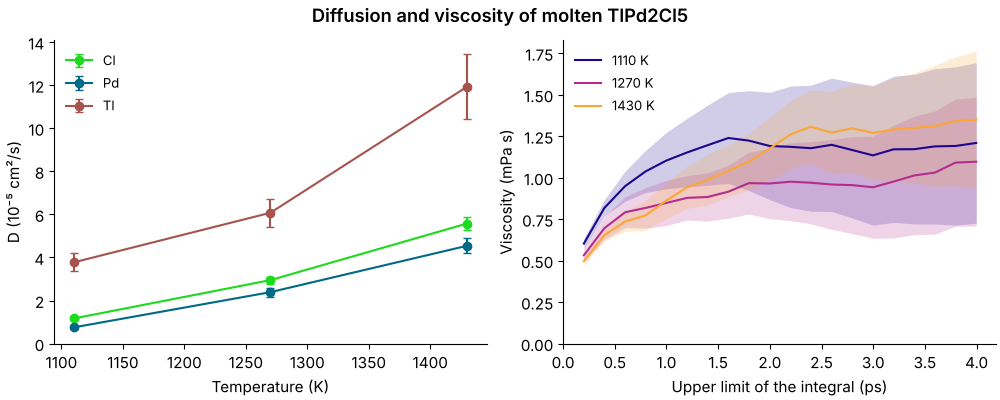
Each element's diffusion coefficient in molten TlPd2Cl5 against temperature (left), and the Green–Kubo integral of its shear stress with its standard error (right). Its noise grows with the limit, so a viscosity is read from the first stretch that rises by under 15%, if there is one, and leaves out any later drift.

Noise grows with the limit, so the value taken is the mean over the first stretch, from 0.6, 1, 1.4 or 2 ps to twice that, in which the integral rises by under 15%. Half that stretch's change is added to its error in quadrature. Failing such a stretch the last is used, and gives only a lower limit if the rise is larger than the error. At 1110 K it is 1.18 ± 0.26 mPa s, from 1 to 2 ps. At 1270 K it is 0.83 ± 0.13 mPa s, from 0.6 to 1.2 ps. At 1430 K it is 1.29 ± 0.31 mPa s, from 2 to 4 ps.

Further known sources of error: the dynamics' short sampling or drift.
